# Inelastic neutron scattering: Th4Sc2Pd2O13, polymorph F1

The nominal charges in Th4Sc2Pd2O13 are Th +4, Sc +3, Pd +2 and O -2.

The potential here is PET-OMat (pet-omat-s v1.0.0), an open one that learned PBE and covers these elements. It has no spin–orbit coupling, and no bar covers that. Th is given a mass of 232.04, and the heat and damage of radioactive decay are left out.

A neutron that creates a phonon loses that phonon's energy, so the scattering at each momentum transfer Q maps the spectrum. For one mode of angular frequency ω and eigenvector e, the strength is |Σ b·exp(−Q·U·Q/2)·(Q·e)/√m|²·(n + 1)·ħ/(2ω). Σ runs over the primitive cell's N atoms, b is the natural element's coherent scattering length in pymatgen's table, U the atom's mean square displacement, m its mass and n the mode's occupation. The dynamical matrix is taken at Q with the atoms' positions in its phases, so e already holds the phase factor through which the atoms interfere. S(Q, E) is the sum of the strengths in an energy bin, averaged over the directions of Q, and divided by N and by the bin's width. Modes under 0.1 THz are left out.

Polymorph F1's values are those of ordering F1-1 (C2, 21 atoms) alone. It stands for 100% of the weight at 300 K, which is its own and that of any other orderings that weren't calculated and are assigned to it. It is periodic, so disorder among the sites isn't included.

## Polymorph F1

The phonons are PET-OMat's, from a supercell of 378 atoms. In each of 40 shells of Q, 0.25 1/Å thick, 100 vectors were drawn at random. The table gives S(Q, E) in thousandths of fm² per meV and atom, averaged over ranges of Q in 1/Å. Empty rows are skipped. Below the optical modes the scattering comes from few of the vectors, and is the least sure. Warming fills the low modes, but its thermal factor also weakens every one-phonon line, so the warm spectrum can lie under the cold one at high energies.

| Energy (meV) | 20 K, Q 0 to 2 | 20 K, Q 2 to 4 | 20 K, Q 4 to 6 | 20 K, Q 6 to 8 | 20 K, Q 8 to 10 | 300 K, Q 2 to 10 |
| --- | --- | --- | --- | --- | --- | --- |
| 0.0 to 2.1 | 0.1 | 14.7 | 12.0 | 16.7 | 31.3 | 168.9 |
| 2.1 to 4.1 | 0.5 | 9.0 | 8.6 | 39.4 | 66.3 | 187.7 |
| 4.1 to 6.2 | 0.6 | 10.8 | 19.7 | 33.4 | 54.4 | 127.4 |
| 6.2 to 8.2 | 1.0 | 13.9 | 23.3 | 50.5 | 94.6 | 150.9 |
| 8.2 to 10.3 | 1.5 | 20.4 | 48.8 | 101.1 | 155.0 | 218.8 |
| 10.3 to 12.3 | 2.6 | 29.2 | 69.0 | 126.5 | 210.2 | 251.2 |
| 12.3 to 14.4 | 2.7 | 26.1 | 64.2 | 129.3 | 204.4 | 214.3 |
| 14.4 to 16.4 | 1.9 | 19.4 | 46.4 | 93.6 | 131.8 | 132.8 |
| 16.4 to 18.5 | 1.6 | 16.6 | 39.4 | 79.7 | 120.6 | 106.4 |
| 18.5 to 20.5 | 2.3 | 20.4 | 45.8 | 89.9 | 136.3 | 112.2 |
| 20.5 to 22.6 | 1.3 | 11.8 | 28.2 | 56.6 | 86.0 | 65.4 |
| 22.6 to 24.6 | 2.6 | 20.7 | 55.2 | 104.4 | 157.4 | 112.6 |
| 24.6 to 26.7 | 1.6 | 12.7 | 35.4 | 64.0 | 84.9 | 63.1 |
| 26.7 to 28.7 | 3.0 | 22.4 | 58.7 | 112.8 | 164.4 | 109.8 |
| 28.7 to 30.8 | 2.1 | 21.3 | 48.7 | 101.5 | 148.3 | 94.5 |
| 30.8 to 32.8 | 2.6 | 23.7 | 69.1 | 119.7 | 182.9 | 113.5 |
| 32.8 to 34.9 | 2.3 | 24.6 | 66.4 | 120.0 | 175.7 | 107.8 |
| 34.9 to 36.9 | 1.9 | 19.9 | 52.6 | 96.1 | 139.7 | 83.5 |
| 36.9 to 39.0 | 1.6 | 16.7 | 45.7 | 82.5 | 117.5 | 69.4 |
| 39.0 to 41.0 | 2.1 | 18.1 | 51.0 | 85.4 | 133.2 | 74.4 |
| 41.0 to 43.1 | 1.9 | 14.8 | 41.1 | 74.2 | 102.9 | 59.2 |
| 43.1 to 45.1 | 1.3 | 9.8 | 24.6 | 43.3 | 67.7 | 36.3 |
| 45.1 to 47.2 | 1.8 | 12.1 | 33.5 | 59.0 | 86.0 | 47.0 |
| 47.2 to 49.2 | 2.3 | 14.7 | 37.7 | 68.0 | 98.4 | 53.1 |
| 49.2 to 51.3 | 2.4 | 14.0 | 34.6 | 58.5 | 92.9 | 47.8 |
| 51.3 to 53.4 | 2.4 | 13.3 | 37.1 | 59.4 | 93.1 | 47.7 |
| 53.4 to 55.4 | 1.3 | 7.3 | 18.9 | 31.7 | 55.0 | 26.4 |
| 55.4 to 57.5 | 1.5 | 7.0 | 15.4 | 29.0 | 45.4 | 22.5 |
| 57.5 to 59.5 | 1.6 | 7.8 | 15.7 | 33.0 | 49.1 | 24.3 |
| 59.5 to 61.6 | 0.4 | 2.1 | 4.4 | 8.0 | 12.6 | 6.2 |
| 61.6 to 63.6 | 1.0 | 5.5 | 14.8 | 26.2 | 40.5 | 19.7 |
| 63.6 to 65.7 | 0.6 | 3.4 | 9.2 | 14.7 | 25.4 | 11.8 |
| 65.7 to 67.7 | 1.9 | 8.6 | 23.3 | 42.8 | 70.3 | 32.0 |
| 67.7 to 69.8 | 1.3 | 6.2 | 16.1 | 28.6 | 40.4 | 20.3 |
| 69.8 to 71.8 | 0.9 | 4.7 | 13.9 | 25.2 | 35.2 | 17.5 |
| 71.8 to 73.9 | 1.7 | 6.5 | 18.7 | 33.7 | 50.9 | 24.1 |
| 73.9 to 75.9 | 1.0 | 4.1 | 11.1 | 19.0 | 28.2 | 13.6 |
| 75.9 to 78.0 | 0.8 | 3.2 | 9.2 | 17.2 | 25.0 | 11.8 |
| 78.0 to 80.0 | 0.2 | 0.6 | 1.1 | 1.9 | 4.6 | 1.7 |

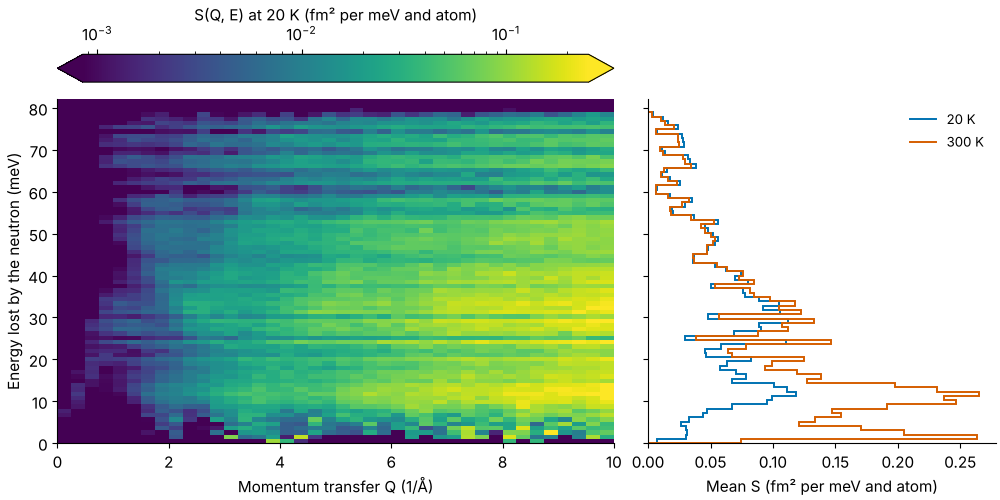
The coherent one-phonon scattering by a powder of F1 at 20 K (left, on a logarithmic scale), and its mean over Q from 2 to 10 1/Å at two temperatures (right). The speckle comes from sampling 100 vectors in each shell of Q.

These are the peaks of the mean spectrum at 20 K. A peak is a bin, 1.03 meV wide, that stands over three combined standard errors above the dip between it and any higher one. The search starts after the first bin that lies wholly above 0.1 THz, and at most the ten highest are listed.

| Energy (meV) | THz | S (fm² per meV and atom) | Standard error of S over ten batches of directions |
| --- | --- | --- | --- |
| 11.8 | 2.85 | 0.1186 | ±0.0017 |
| 15.9 | 3.85 | 0.0781 | ±0.0013 |
| 20.0 | 4.84 | 0.0827 | ±0.0017 |
| 24.1 | 5.83 | 0.1106 | ±0.0042 |
| 29.2 | 7.07 | 0.1117 | ±0.0029 |
| 31.3 | 7.57 | 0.1054 | ±0.0028 |
| 33.3 | 8.06 | 0.1048 | ±0.0021 |
| 38.5 | 9.30 | 0.0804 | ±0.0019 |
| 48.7 | 11.78 | 0.0558 | ±0.0016 |
| 52.8 | 12.78 | 0.0562 | ±0.0012 |

## Limits

As a test, six supercells were drawn from the harmonic phonons' own distribution of displacements, with zero-point motion. This is the rms force that the harmonic constants miss in them, as a share of the whole, at the first of 100, 300 and 600 K where it passes 40%. A large share need not shift an element's mean frequency much.

| T (K) | All atoms of F1 | O | Sc | Pd | Th |
| --- | --- | --- | --- | --- | --- |
| 600 | 31% | 31% | 43% | 24% | 29% |

The bars cover the sampling alone. Incoherent scattering, absorption, scattering by several phonons and the modes' widths are left out, as is which Q and E an instrument can reach. As relaxed in the potential, F1 has only the symmetry P1 within the tolerance used, so tensors' entries that DFT's C2 forbids, and small differences between its equal sites, shouldn't be trusted. This potential isn't exactly invariant under rotation, so that need not be a real distortion. For Sc in F1 43% of the rms force isn't harmonic at 600 K, so that element's motion is rough from there. No separate long-range electric term is added to the phonons, so the splitting of longitudinal from transverse optical modes is missing at Γ and rough near it.
